# Permittivity and Born charges: Mn3Sn2SO9, polymorph S1

The nominal charges in Mn3Sn2SO9 are Mn +4, Sn +4, S -2 and O -2.

## The electrons' response

A steady field polarises the electrons while the nuclei stay where they are. Density-functional perturbation theory gives that response, local fields included, here in HSE06 in our DFT code, starting from a mesh of 4×3×3 k-points. The cell is the one that was relaxed for the vibrations, in r²SCAN+rVV10 with a Hubbard U of 3.07 eV on Mn, and the axes are its Cartesian ones. The gap in this run is 3.42 eV.

It printed the following, with the sites numbered from 0 in the order O1, O2, O3, O4, O5, O6, O7, O8, O9, O10, O11, O12, O13, O14, O15, O16, O17, O18, S1, S2, Mn1, Mn2, Mn3, Mn4, Mn5, Mn6, Sn1, Sn2, Sn3, Sn4.

```
  ε∞ (high-frequency dielectric tensor):
        3.777355     0.000324     0.000049
        0.000324     3.496816    -0.026314
        0.000049    -0.026313     3.619086
  Born effective charges Z* (e; rows j = field, columns β = displacement):
    site 0:
        -2.50042    0.36124   -0.15357
         0.33273   -1.96501   -0.21451
        -0.12733   -0.22506   -2.07888
    site 1:
        -2.19648    0.27462    0.18383
         0.25261   -2.03292    0.37850
         0.10765    0.33039   -2.08016
    site 2:
        -2.36606   -0.13610   -0.01607
        -0.20244   -1.62725   -0.27594
        -0.03925   -0.29079   -2.22717
    site 3:
        -2.21990   -0.11483   -0.08043
        -0.15695   -2.27690   -0.27302
        -0.09219   -0.30649   -1.77774
    site 4:
        -2.20602    0.00000    0.00001
        -0.00001   -2.36264    0.71940
        -0.00000    0.78441   -1.88761
    site 5:
        -2.50040   -0.36122    0.15356
        -0.33269   -1.96500   -0.21453
         0.12731   -0.22507   -2.07887
    site 6:
        -2.06737    0.00004    0.00001
         0.00002   -1.83303   -0.64965
         0.00001   -0.58271   -2.34861
    site 7:
        -2.36608    0.13617    0.01607
         0.20245   -1.62726   -0.27593
         0.03924   -0.29078   -2.22717
    site 8:
        -2.21988    0.11483    0.08040
         0.15697   -2.27692   -0.27304
         0.09218   -0.30649   -1.77774
    site 9:
        -2.19647   -0.27460   -0.18383
        -0.25263   -2.03291    0.37847
        -0.10766    0.33038   -2.08017
    site 10:
        -1.47049   -0.04541    0.73222
        -0.44683   -1.24652    0.31668
         0.74848   -0.32115   -2.59338
    site 11:
        -1.47041    0.04542   -0.73215
         0.44680   -1.24652    0.31669
        -0.74844   -0.32115   -2.59344
    site 12:
        -2.31321   -0.97794   -0.25259
        -0.41905   -1.27426   -0.05030
         0.09818   -0.01745   -1.15960
    site 13:
        -2.31322    0.97796    0.25255
         0.41904   -1.27427   -0.05028
        -0.09823   -0.01741   -1.15959
    site 14:
        -2.10368   -0.08686    0.02365
        -0.00705   -1.85935   -0.07496
        -0.01781   -0.03098   -2.16483
    site 15:
        -1.65776    0.50749   -0.26021
         0.37402   -2.09366    0.90433
        -0.47869    1.41473   -2.13302
    site 16:
        -1.65778   -0.50754    0.26024
        -0.37405   -2.09366    0.90431
         0.47871    1.41471   -2.13299
    site 17:
        -2.10369    0.08687   -0.02365
         0.00704   -1.85936   -0.07496
         0.01781   -0.03098   -2.16484
    site 18:
         2.87553   -0.07084   -0.26757
        -0.04422    2.12361   -0.74442
         0.00103   -0.56591    3.06528
    site 19:
         2.87554    0.07081    0.26753
         0.04427    2.12360   -0.74442
        -0.00104   -0.56590    3.06529
    site 20:
         2.35248    0.01692    0.21540
         0.17542    2.97324    0.16493
         0.39391    0.16222    2.07707
    site 21:
         2.85361    0.24349   -0.03159
         0.03674    2.32872    0.11162
         0.18795    0.09244    2.26130
    site 22:
         2.85363   -0.24351    0.03162
        -0.03674    2.32872    0.11162
        -0.18793    0.09243    2.26129
    site 23:
         2.35250   -0.01692   -0.21539
        -0.17543    2.97325    0.16493
        -0.39390    0.16222    2.07705
    site 24:
         2.18698   -0.10194   -0.00954
        -0.05741    2.32686   -0.10969
         0.10630   -0.03989    2.56369
    site 25:
         2.18698    0.10193    0.00950
         0.05741    2.32686   -0.10970
        -0.10631   -0.03989    2.56369
    site 26:
         4.10573    0.04062   -0.00138
        -0.22858    3.25571   -0.00186
         0.04932   -0.10134    4.50368
    site 27:
         4.59028   -0.14029    0.06493
        -0.25809    3.46557   -0.16622
         0.12105   -0.20158    3.86189
    site 28:
         4.59031    0.14027   -0.06490
         0.25808    3.46557   -0.16621
        -0.12103   -0.20158    3.86188
    site 29:
         4.10574   -0.04067    0.00136
         0.22857    3.25572   -0.00185
        -0.04934   -0.10134    4.50368
  Z* charge neutrality: 1.093e-4 e pre-enforcement
```

The electronic permittivity ε∞, averaged over the crystal's symmetry, is:

```
 3.7774   0.0000   0.0000
 0.0000   3.4968  -0.0263
 0.0000  -0.0263   3.6191
```

The principal values of the electronic permittivity ε∞ are 3.491, 3.625 and 3.777, with a mean of 3.631. Their square roots, 1.869, 1.904 and 1.944, are the refractive indices well below the gap and above the vibrations.

The log of the vibrations tells of the spins and the U.

With spin, this code has no perturbation theory for an electric field in r²SCAN, so that is in the hybrid HSE06, without a U, on the same structure and in the same spin order.

## Born charges

A Born charge Z*(αβ) is the dipole along α that appears for each Å that the atom moves along β, which is also the force along β in a field along α. The charges have to sum to zero over the cell. Our DFT code's raw ones missed that by 0.00011 e, which it took off itself. The printed tensors come to the following in e, for one atom of each site:

| Site | Atoms | Mean | Principal values of the symmetric part |
| --- | --- | --- | --- |
| O1 | 2 | -2.181 | -2.67 -2.23 -1.64 |
| O2 | 2 | -2.103 | -2.45 -2.29 -1.56 |
| O3 | 2 | -2.073 | -2.46 -2.27 -1.49 |
| O4 | 2 | -2.092 | -2.50 -2.13 -1.64 |
| O5 | 1 | -2.152 | -2.91 -2.21 -1.34 |
| O7 | 1 | -2.083 | -2.76 -2.07 -1.42 |
| O11 | 2 | -1.770 | -2.97 -1.40 -0.94 |
| O13 | 2 | -1.582 | -2.67 -1.15 -0.92 |
| O15 | 2 | -2.043 | -2.17 -2.11 -1.84 |
| O16 | 2 | -1.961 | -3.46 -1.48 -0.95 |
| S1 | 2 | 2.688 | 1.78 2.87 3.42 |
| Mn1 | 2 | 2.468 | 1.87 2.49 3.04 |
| Mn2 | 2 | 2.481 | 2.19 2.35 2.90 |
| Mn5 | 2 | 2.359 | 2.15 2.33 2.60 |
| Sn1 | 2 | 3.955 | 3.24 4.11 4.51 |
| Sn2 | 2 | 3.973 | 3.37 3.90 4.64 |

The mean Born charges are -1.99 on O (nominally -2), +2.69 on S (nominally -2), +2.44 on Mn (nominally +4) and +3.96 on Sn (nominally +4). A Born charge differs from the ion's own charge because electrons shift along the bonds as their lengths change. The nominal charges are only those assumed for the formula, and needn't be the ions' own.

## The lattice's part

In a slow field the ions move too, along the modes that were calculated for the vibrations at Γ. A mode with the mass-weighted eigenvector e has the dipole p(α) = Σ Z*(αβ) e(β)/√m, summed over the atoms, and adds 4π(e²/4πε₀) p(α) p(β)/(V ω²) to the permittivity, where e²/4πε₀ = 14.400 eV Å.

For the mode that adds most, at 76 cm⁻¹ (B), |p|² is 0.08515 e²/amu, ω² is 0.02105 eV/Å²/amu and V is 373.90 Å³. So it adds 4π × 14.400 × 0.08515/(373.90 × 0.02105) = 1.958 to the trace, or 0.653 to the mean. All the real modes that carry a dipole follow.

| cm⁻¹ | Symmetry | Dipole p (e/√amu) | Δε xx | yy | zz | yz | xz | xy | Mean |
| --- | --- | --- | --- | --- | --- | --- | --- | --- | --- |
| 75.7 | B | 0.0000 0.2374 0.1697 | 0.000 | 1.296 | 0.662 | 0.926 | 0.000 | 0.000 | 0.653 |
| 82.3 | B | 0.0000 -0.0982 0.0214 | 0.000 | 0.187 | 0.009 | -0.041 | 0.000 | 0.000 | 0.065 |
| 89.5 | A | 0.0884 0.0000 0.0000 | 0.128 | 0.000 | 0.000 | 0.000 | 0.000 | 0.000 | 0.043 |
| 96.0 | B | 0.0000 -0.0578 -0.0406 | 0.000 | 0.048 | 0.024 | 0.033 | 0.000 | 0.000 | 0.024 |
| 97.2 | A | -0.1777 0.0000 0.0000 | 0.440 | 0.000 | 0.000 | 0.000 | 0.000 | 0.000 | 0.147 |
| 110.0 | B | 0.0000 0.1589 0.2751 | 0.000 | 0.275 | 0.823 | 0.475 | 0.000 | 0.000 | 0.366 |
| 113.1 | A | 0.0558 0.0000 0.0000 | 0.032 | 0.000 | 0.000 | 0.000 | 0.000 | 0.000 | 0.011 |
| 117.4 | B | 0.0000 0.1710 0.0450 | 0.000 | 0.279 | 0.019 | 0.073 | 0.000 | 0.000 | 0.099 |
| 125.8 | B | 0.0000 0.1072 0.0435 | 0.000 | 0.096 | 0.016 | 0.039 | 0.000 | 0.000 | 0.037 |
| 128.9 | A | 0.1563 0.0000 0.0000 | 0.194 | 0.000 | 0.000 | 0.000 | 0.000 | 0.000 | 0.065 |
| 131.5 | A | 0.2629 0.0000 0.0000 | 0.526 | 0.000 | 0.000 | 0.000 | 0.000 | 0.000 | 0.175 |
| 133.6 | B | 0.0000 0.0658 0.0047 | 0.000 | 0.032 | 0.000 | 0.002 | 0.000 | 0.000 | 0.011 |
| 142.2 | A | 0.0252 0.0000 0.0000 | 0.004 | 0.000 | 0.000 | 0.000 | 0.000 | 0.000 | 0.001 |
| 146.5 | A | -0.0943 0.0000 0.0000 | 0.055 | 0.000 | 0.000 | 0.000 | 0.000 | 0.000 | 0.018 |
| 151.2 | B | 0.0000 0.1444 0.2058 | 0.000 | 0.120 | 0.244 | 0.171 | 0.000 | 0.000 | 0.121 |
| 155.5 | A | -0.0744 0.0000 0.0000 | 0.030 | 0.000 | 0.000 | 0.000 | 0.000 | 0.000 | 0.010 |
| 158.6 | B | 0.0000 0.2295 0.0102 | 0.000 | 0.276 | 0.001 | 0.012 | 0.000 | 0.000 | 0.092 |
| 165.7 | A | 0.1530 0.0000 0.0000 | 0.112 | 0.000 | 0.000 | 0.000 | 0.000 | 0.000 | 0.037 |
| 169.5 | B | 0.0000 0.0965 0.5653 | 0.000 | 0.043 | 1.463 | 0.250 | 0.000 | 0.000 | 0.502 |
| 173.9 | A | 0.0625 0.0000 0.0000 | 0.017 | 0.000 | 0.000 | 0.000 | 0.000 | 0.000 | 0.006 |
| 182.1 | A | 0.3317 0.0000 0.0000 | 0.437 | 0.000 | 0.000 | 0.000 | 0.000 | 0.000 | 0.146 |
| 188.5 | B | 0.0000 0.0088 -0.3423 | 0.000 | 0.000 | 0.434 | -0.011 | 0.000 | 0.000 | 0.145 |
| 194.7 | A | 0.2524 0.0000 0.0000 | 0.221 | 0.000 | 0.000 | 0.000 | 0.000 | 0.000 | 0.074 |
| 202.8 | B | 0.0000 0.2959 -0.1236 | 0.000 | 0.280 | 0.049 | -0.117 | 0.000 | 0.000 | 0.110 |
| 210.1 | A | -0.2763 0.0000 0.0000 | 0.228 | 0.000 | 0.000 | 0.000 | 0.000 | 0.000 | 0.076 |
| 210.6 | B | 0.0000 0.0360 -0.3719 | 0.000 | 0.004 | 0.411 | -0.040 | 0.000 | 0.000 | 0.138 |
| 212.8 | B | 0.0000 -0.5324 -0.0164 | 0.000 | 0.824 | 0.001 | 0.025 | 0.000 | 0.000 | 0.275 |
| 224.0 | B | 0.0000 -0.0919 0.2405 | 0.000 | 0.022 | 0.152 | -0.058 | 0.000 | 0.000 | 0.058 |
| 224.7 | A | -0.1836 0.0000 0.0000 | 0.088 | 0.000 | 0.000 | 0.000 | 0.000 | 0.000 | 0.029 |
| 230.8 | A | 0.1708 0.0000 0.0000 | 0.072 | 0.000 | 0.000 | 0.000 | 0.000 | 0.000 | 0.024 |
| 233.3 | B | 0.0000 0.1940 0.4442 | 0.000 | 0.091 | 0.477 | 0.208 | 0.000 | 0.000 | 0.189 |
| 239.9 | A | -0.0751 0.0000 0.0000 | 0.013 | 0.000 | 0.000 | 0.000 | 0.000 | 0.000 | 0.004 |
| 242.2 | B | 0.0000 0.1953 -0.4292 | 0.000 | 0.086 | 0.413 | -0.188 | 0.000 | 0.000 | 0.166 |
| 247.7 | A | 0.1609 0.0000 0.0000 | 0.056 | 0.000 | 0.000 | 0.000 | 0.000 | 0.000 | 0.019 |
| 252.8 | B | 0.0000 -0.1373 0.0701 | 0.000 | 0.039 | 0.010 | -0.020 | 0.000 | 0.000 | 0.016 |
| 253.1 | A | -0.1262 0.0000 0.0000 | 0.033 | 0.000 | 0.000 | 0.000 | 0.000 | 0.000 | 0.011 |
| 274.5 | A | -0.3986 0.0000 0.0000 | 0.277 | 0.000 | 0.000 | 0.000 | 0.000 | 0.000 | 0.092 |
| 276.8 | B | 0.0000 0.3194 -0.4326 | 0.000 | 0.175 | 0.321 | -0.237 | 0.000 | 0.000 | 0.166 |
| 280.7 | A | -0.1877 0.0000 0.0000 | 0.059 | 0.000 | 0.000 | 0.000 | 0.000 | 0.000 | 0.020 |
| 283.1 | B | 0.0000 0.2016 0.2622 | 0.000 | 0.067 | 0.113 | 0.087 | 0.000 | 0.000 | 0.060 |
| 292.2 | B | 0.0000 -0.4359 0.2767 | 0.000 | 0.293 | 0.118 | -0.186 | 0.000 | 0.000 | 0.137 |
| 302.4 | A | 0.3425 0.0000 0.0000 | 0.169 | 0.000 | 0.000 | 0.000 | 0.000 | 0.000 | 0.056 |
| 304.4 | B | 0.0000 -0.1043 0.2838 | 0.000 | 0.015 | 0.114 | -0.042 | 0.000 | 0.000 | 0.043 |
| 308.0 | B | 0.0000 0.3726 0.0625 | 0.000 | 0.193 | 0.005 | 0.032 | 0.000 | 0.000 | 0.066 |
| 316.1 | A | 0.0113 0.0000 0.0000 | 0.000 | 0.000 | 0.000 | 0.000 | 0.000 | 0.000 | 0.000 |
| 318.4 | A | -0.5216 0.0000 0.0000 | 0.353 | 0.000 | 0.000 | 0.000 | 0.000 | 0.000 | 0.118 |
| 335.4 | B | 0.0000 -0.7461 0.5353 | 0.000 | 0.651 | 0.335 | -0.467 | 0.000 | 0.000 | 0.329 |
| 343.0 | B | 0.0000 -0.0657 -1.0518 | 0.000 | 0.005 | 1.238 | 0.077 | 0.000 | 0.000 | 0.414 |
| 349.5 | A | -0.2403 0.0000 0.0000 | 0.062 | 0.000 | 0.000 | 0.000 | 0.000 | 0.000 | 0.021 |
| 373.7 | A | -1.3536 0.0000 0.0000 | 1.727 | 0.000 | 0.000 | 0.000 | 0.000 | 0.000 | 0.576 |
| 378.3 | B | 0.0000 0.2753 0.4708 | 0.000 | 0.070 | 0.204 | 0.119 | 0.000 | 0.000 | 0.091 |
| 385.9 | A | 0.4333 0.0000 0.0000 | 0.166 | 0.000 | 0.000 | 0.000 | 0.000 | 0.000 | 0.055 |
| 401.2 | A | 0.3295 0.0000 0.0000 | 0.089 | 0.000 | 0.000 | 0.000 | 0.000 | 0.000 | 0.030 |
| 401.5 | B | 0.0000 -0.6346 0.5327 | 0.000 | 0.329 | 0.232 | -0.276 | 0.000 | 0.000 | 0.187 |
| 420.5 | B | 0.0000 0.3851 0.8757 | 0.000 | 0.110 | 0.571 | 0.251 | 0.000 | 0.000 | 0.227 |
| 423.3 | A | -0.4046 0.0000 0.0000 | 0.120 | 0.000 | 0.000 | 0.000 | 0.000 | 0.000 | 0.040 |
| 432.1 | B | 0.0000 -0.5072 -0.1576 | 0.000 | 0.181 | 0.018 | 0.056 | 0.000 | 0.000 | 0.066 |
| 438.6 | A | 0.7319 0.0000 0.0000 | 0.367 | 0.000 | 0.000 | 0.000 | 0.000 | 0.000 | 0.122 |
| 478.8 | A | -0.6144 0.0000 0.0000 | 0.217 | 0.000 | 0.000 | 0.000 | 0.000 | 0.000 | 0.072 |
| 485.9 | B | 0.0000 -0.1625 0.1494 | 0.000 | 0.015 | 0.012 | -0.014 | 0.000 | 0.000 | 0.009 |
| 498.8 | A | 0.1655 0.0000 0.0000 | 0.014 | 0.000 | 0.000 | 0.000 | 0.000 | 0.000 | 0.005 |
| 501.4 | B | 0.0000 -0.3386 0.5735 | 0.000 | 0.060 | 0.172 | -0.102 | 0.000 | 0.000 | 0.077 |
| 504.4 | A | 0.0835 0.0000 0.0000 | 0.004 | 0.000 | 0.000 | 0.000 | 0.000 | 0.000 | 0.001 |
| 506.7 | B | 0.0000 -0.3566 -0.3865 | 0.000 | 0.065 | 0.077 | 0.071 | 0.000 | 0.000 | 0.047 |
| 513.7 | B | 0.0000 0.1289 -0.0659 | 0.000 | 0.008 | 0.002 | -0.004 | 0.000 | 0.000 | 0.003 |
| 518.5 | A | 0.2816 0.0000 0.0000 | 0.039 | 0.000 | 0.000 | 0.000 | 0.000 | 0.000 | 0.013 |
| 520.0 | B | 0.0000 1.1709 0.2858 | 0.000 | 0.667 | 0.040 | 0.163 | 0.000 | 0.000 | 0.236 |
| 547.5 | B | 0.0000 0.0299 0.4738 | 0.000 | 0.000 | 0.099 | 0.006 | 0.000 | 0.000 | 0.033 |
| 551.9 | A | -0.7394 0.0000 0.0000 | 0.236 | 0.000 | 0.000 | 0.000 | 0.000 | 0.000 | 0.079 |
| 559.3 | A | 0.1374 0.0000 0.0000 | 0.008 | 0.000 | 0.000 | 0.000 | 0.000 | 0.000 | 0.003 |
| 564.4 | B | 0.0000 -0.1413 0.0069 | 0.000 | 0.008 | 0.000 | 0.000 | 0.000 | 0.000 | 0.003 |
| 564.6 | A | 0.5642 0.0000 0.0000 | 0.131 | 0.000 | 0.000 | 0.000 | 0.000 | 0.000 | 0.044 |
| 592.0 | B | 0.0000 0.5041 -0.1655 | 0.000 | 0.095 | 0.010 | -0.031 | 0.000 | 0.000 | 0.035 |
| 602.0 | A | 0.2681 0.0000 0.0000 | 0.026 | 0.000 | 0.000 | 0.000 | 0.000 | 0.000 | 0.009 |
| 611.5 | A | -0.1238 0.0000 0.0000 | 0.005 | 0.000 | 0.000 | 0.000 | 0.000 | 0.000 | 0.002 |
| 612.4 | B | 0.0000 -0.1850 0.0494 | 0.000 | 0.012 | 0.001 | -0.003 | 0.000 | 0.000 | 0.004 |
| 621.9 | A | 0.3367 0.0000 0.0000 | 0.039 | 0.000 | 0.000 | 0.000 | 0.000 | 0.000 | 0.013 |
| 626.2 | B | 0.0000 0.1266 0.2348 | 0.000 | 0.005 | 0.018 | 0.010 | 0.000 | 0.000 | 0.008 |
| 642.0 | B | 0.0000 0.2693 -0.3832 | 0.000 | 0.023 | 0.047 | -0.033 | 0.000 | 0.000 | 0.023 |
| 651.5 | A | 0.0387 0.0000 0.0000 | 0.000 | 0.000 | 0.000 | 0.000 | 0.000 | 0.000 | 0.000 |
| 694.1 | B | 0.0000 0.5885 -0.0409 | 0.000 | 0.095 | 0.000 | -0.007 | 0.000 | 0.000 | 0.032 |
| 795.1 | A | -0.2968 0.0000 0.0000 | 0.018 | 0.000 | 0.000 | 0.000 | 0.000 | 0.000 | 0.006 |
| 810.4 | B | 0.0000 -0.5993 1.2325 | 0.000 | 0.072 | 0.304 | -0.148 | 0.000 | 0.000 | 0.125 |
| 861.5 | B | 0.0000 0.2217 0.4614 | 0.000 | 0.009 | 0.038 | 0.018 | 0.000 | 0.000 | 0.015 |
| 877.9 | A | -0.8559 0.0000 0.0000 | 0.125 | 0.000 | 0.000 | 0.000 | 0.000 | 0.000 | 0.042 |
| 1013.8 | A | 0.9014 0.0000 0.0000 | 0.104 | 0.000 | 0.000 | 0.000 | 0.000 | 0.000 | 0.035 |
| 1022.2 | B | 0.0000 0.4599 0.1316 | 0.000 | 0.027 | 0.002 | 0.008 | 0.000 | 0.000 | 0.010 |

With ε∞, the static permittivity is:

```
10.818   0.000   0.000
 0.000  10.744   1.063
 0.000   1.063  12.918
```

Its principal values are 10.31, 10.82 and 13.35, with a mean of 11.49, of which the lattice gives 68%. It is the value at fixed cell shape, harmonic and at 0 K.

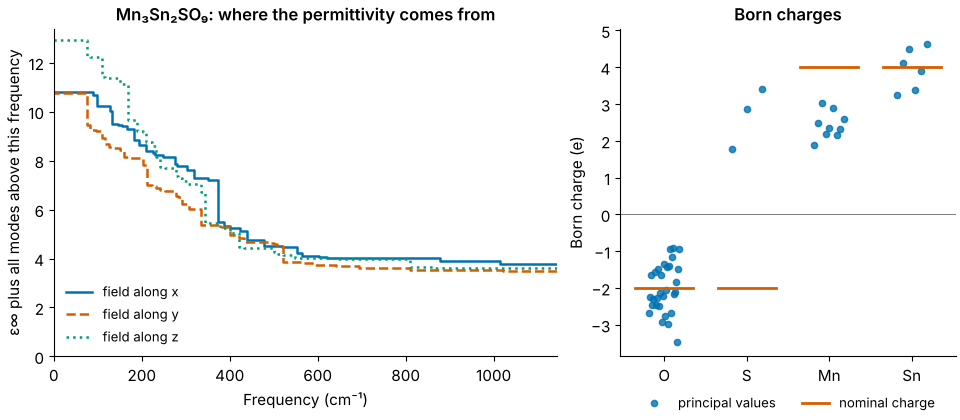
Left: the diagonal entries of the permittivity of polymorph S1 of Mn3Sn2SO9, as ε∞ plus what each real polar mode adds, summed from the highest mode down, so that they reach the static values at zero frequency. Right: the three principal values of the Born charge of each site, by element.

## Longitudinal modes

A long longitudinal wave of polarisation carries its own field, which stiffens it. For a wave along the unit vector q, the dynamical matrix gains 4π(e²/4πε₀) (q·p)(q·p)′/(V q·ε∞·q) between any two polar modes. The table has the polar modes' frequencies in cm⁻¹, in order, without that field and for waves along each axis. A row needn't be one mode throughout, since the field mixes them.

| No field | q along x | q along y | q along z |
| --- | --- | --- | --- |
| 75.7 | 75.7 | 79.3 | 77.4 |
| 82.3 | 82.3 | 83.8 | 82.3 |
| 89.5 | 89.9 | 89.5 | 89.5 |
| 96.0 | 96.0 | 96.2 | 96.0 |
| 97.2 | 99.0 | 97.2 | 97.2 |
| 110.0 | 110.0 | 111.3 | 113.1 |
| 113.1 | 113.3 | 113.1 | 113.2 |
| 117.4 | 117.4 | 119.3 | 117.6 |
| 125.8 | 125.8 | 126.6 | 125.9 |
| 128.9 | 129.4 | 128.9 | 128.9 |
| 131.5 | 133.6 | 131.5 | 131.5 |
| 133.6 | 135.2 | 133.9 | 133.6 |
| 142.2 | 142.2 | 142.2 | 142.2 |
| 146.5 | 146.9 | 146.5 | 146.5 |
| 151.2 | 151.2 | 152.0 | 152.2 |
| 155.5 | 155.7 | 155.5 | 155.5 |
| 158.6 | 158.6 | 161.0 | 158.6 |
| 165.7 | 166.5 | 165.7 | 165.7 |
| 169.5 | 169.5 | 170.0 | 173.9 |
| 173.9 | 174.0 | 173.9 | 177.3 |
| 182.1 | 185.4 | 182.1 | 182.1 |
| 188.5 | 188.5 | 188.5 | 192.7 |
| 194.7 | 197.1 | 194.7 | 194.7 |
| 202.8 | 202.8 | 204.3 | 203.2 |
| 210.1 | 210.6 | 210.1 | 210.1 |
| 210.6 | 212.8 | 210.6 | 212.8 |
| 212.8 | 212.8 | 222.0 | 214.2 |
| 224.0 | 224.0 | 224.7 | 224.7 |
| 224.7 | 225.8 | 225.2 | 225.2 |
| 230.8 | 231.8 | 230.8 | 230.8 |
| 233.3 | 233.3 | 235.1 | 236.9 |
| 239.9 | 240.1 | 239.9 | 239.9 |
| 242.2 | 242.2 | 244.0 | 247.7 |
| 247.7 | 248.3 | 247.7 | 250.2 |
| 252.8 | 252.8 | 253.1 | 253.1 |
| 253.1 | 253.5 | 253.6 | 253.3 |
| 274.5 | 276.8 | 274.5 | 274.5 |
| 276.8 | 277.3 | 278.8 | 280.0 |
| 280.7 | 281.9 | 280.7 | 280.7 |
| 283.1 | 283.1 | 284.1 | 285.6 |
| 292.2 | 292.2 | 297.0 | 294.5 |
| 302.4 | 304.4 | 302.4 | 302.4 |
| 304.4 | 304.4 | 304.5 | 306.2 |
| 308.0 | 308.0 | 312.3 | 308.2 |
| 316.1 | 316.1 | 316.1 | 316.1 |
| 318.4 | 323.3 | 318.4 | 318.4 |
| 335.4 | 335.4 | 342.9 | 336.8 |
| 343.0 | 343.0 | 349.5 | 349.5 |
| 349.5 | 350.1 | 354.1 | 367.8 |
| 373.7 | 378.3 | 373.7 | 373.7 |
| 378.3 | 384.5 | 380.5 | 385.9 |
| 385.9 | 398.9 | 385.9 | 387.0 |
| 401.2 | 401.5 | 401.2 | 401.2 |
| 401.5 | 413.4 | 410.5 | 407.4 |
| 420.5 | 420.5 | 423.3 | 423.3 |
| 423.3 | 427.8 | 424.3 | 431.7 |
| 432.1 | 432.1 | 438.6 | 438.6 |
| 438.6 | 462.2 | 445.6 | 466.0 |
| 478.8 | 485.9 | 478.8 | 478.8 |
| 485.9 | 496.2 | 486.3 | 486.7 |
| 498.8 | 501.4 | 498.8 | 498.8 |
| 501.4 | 503.0 | 502.3 | 504.4 |
| 504.4 | 506.4 | 504.4 | 504.9 |
| 506.7 | 506.7 | 507.8 | 513.5 |
| 513.7 | 513.7 | 513.8 | 517.0 |
| 518.5 | 520.0 | 518.5 | 518.5 |
| 520.0 | 522.7 | 547.5 | 533.1 |
| 547.5 | 547.5 | 551.9 | 551.9 |
| 551.9 | 558.5 | 559.3 | 559.3 |
| 559.3 | 560.4 | 562.4 | 564.4 |
| 564.4 | 564.4 | 564.6 | 564.6 |
| 564.6 | 592.0 | 572.0 | 572.9 |
| 592.0 | 594.2 | 602.0 | 594.6 |
| 602.0 | 608.9 | 608.1 | 602.0 |
| 611.5 | 612.4 | 611.5 | 611.5 |
| 612.4 | 613.9 | 619.3 | 612.5 |
| 621.9 | 626.2 | 621.9 | 621.9 |
| 626.2 | 641.4 | 628.2 | 628.4 |
| 642.0 | 642.0 | 647.9 | 650.6 |
| 651.5 | 651.8 | 651.5 | 651.5 |
| 694.1 | 694.1 | 712.7 | 694.1 |
| 795.1 | 797.4 | 795.1 | 795.1 |
| 810.4 | 810.4 | 823.9 | 845.8 |
| 861.5 | 861.5 | 863.6 | 877.9 |
| 877.9 | 896.1 | 877.9 | 881.2 |
| 1013.8 | 1022.2 | 1013.8 | 1013.8 |
| 1022.2 | 1033.9 | 1027.5 | 1022.7 |

The Lyddane–Sachs–Teller relation checks the bookkeeping: the product of the squared frequencies with the field, over that without it, has to equal ε(0)/ε∞ along q. Along x the product is 2.864, and 10.818/3.777 = 2.864. Along y the product is 3.073, and 10.744/3.497 = 3.073. Along z the product is 3.569, and 12.918/3.619 = 3.569.

Over all directions the highest polar vibration reaches 1034 cm⁻¹, against 1022 without the field.

## Error bars

The response was calculated again on the same structure on a mesh of 3×2×2, to see how much rests on the k-points. That run printed:

```
  ε∞ (high-frequency dielectric tensor):
        3.762750     0.003080     0.000442
        0.003080     3.483390    -0.023892
        0.000442    -0.023892     3.611242
  Born effective charges Z* (e; rows j = field, columns β = displacement):
    site 0:
        -2.50143    0.36153   -0.15369
         0.33322   -1.96530   -0.21504
        -0.12705   -0.22512   -2.07839
    site 1:
        -2.19641    0.27510    0.18372
         0.25273   -2.03405    0.37878
         0.10756    0.33062   -2.07999
    site 2:
        -2.36627   -0.13593   -0.01588
        -0.20219   -1.62771   -0.27624
        -0.03957   -0.29066   -2.22706
    site 3:
        -2.21999   -0.11571   -0.08128
        -0.15669   -2.27640   -0.27270
        -0.09226   -0.30682   -1.77768
    site 4:
        -2.20650    0.00034    0.00017
         0.00018   -2.36400    0.71948
         0.00002    0.78505   -1.88775
    site 5:
        -2.50116   -0.36138    0.15376
        -0.33271   -1.96515   -0.21511
         0.12713   -0.22511   -2.07843
    site 6:
        -2.06734    0.00032   -0.00005
        -0.00002   -1.83365   -0.64969
        -0.00001   -0.58281   -2.34896
    site 7:
        -2.36632    0.13666    0.01600
         0.20238   -1.62780   -0.27614
         0.03958   -0.29067   -2.22700
    site 8:
        -2.21980    0.11542    0.08092
         0.15674   -2.27678   -0.27301
         0.09224   -0.30678   -1.77767
    site 9:
        -2.19621   -0.27455   -0.18356
        -0.25294   -2.03393    0.37854
        -0.10758    0.33060   -2.08000
    site 10:
        -1.47036   -0.04541    0.73235
        -0.44664   -1.24624    0.31647
         0.74862   -0.32109   -2.59341
    site 11:
        -1.47003    0.04533   -0.73198
         0.44649   -1.24620    0.31644
        -0.74857   -0.32108   -2.59340
    site 12:
        -2.31321   -0.97801   -0.25240
        -0.41912   -1.27415   -0.05021
         0.09807   -0.01741   -1.15957
    site 13:
        -2.31326    0.97815    0.25239
         0.41903   -1.27424   -0.05008
        -0.09812   -0.01738   -1.15951
    site 14:
        -2.10332   -0.08685    0.02350
        -0.00735   -1.85959   -0.07491
        -0.01792   -0.03105   -2.16491
    site 15:
        -1.65773    0.50734   -0.26037
         0.37424   -2.09369    0.90446
        -0.47869    1.41486   -2.13330
    site 16:
        -1.65773   -0.50746    0.26056
        -0.37421   -2.09373    0.90436
         0.47874    1.41486   -2.13328
    site 17:
        -2.10344    0.08707   -0.02353
         0.00725   -1.85952   -0.07504
         0.01793   -0.03103   -2.16499
    site 18:
         2.87549   -0.07133   -0.26765
        -0.04397    2.12364   -0.74440
         0.00101   -0.56598    3.06529
    site 19:
         2.87559    0.07089    0.26728
         0.04411    2.12345   -0.74426
        -0.00102   -0.56593    3.06534
    site 20:
         2.35281    0.01698    0.21552
         0.17510    2.97303    0.16490
         0.39398    0.16233    2.07695
    site 21:
         2.85359    0.24345   -0.03141
         0.03680    2.32925    0.11143
         0.18798    0.09245    2.26155
    site 22:
         2.85353   -0.24373    0.03144
        -0.03679    2.32933    0.11154
        -0.18798    0.09243    2.26156
    site 23:
         2.35280   -0.01685   -0.21546
        -0.17530    2.97305    0.16492
        -0.39399    0.16234    2.07701
    site 24:
         2.18715   -0.10214   -0.00994
        -0.05738    2.32755   -0.10937
         0.10623   -0.04004    2.56361
    site 25:
         2.18703    0.10196    0.00973
         0.05734    2.32757   -0.10951
        -0.10631   -0.03996    2.56357
    site 26:
         4.10572    0.04050   -0.00149
        -0.22864    3.25638   -0.00174
         0.04938   -0.10149    4.50361
    site 27:
         4.59028   -0.14029    0.06487
        -0.25788    3.46616   -0.16598
         0.12109   -0.20181    3.86166
    site 28:
         4.59064    0.13982   -0.06493
         0.25769    3.46621   -0.16606
        -0.12105   -0.20182    3.86156
    site 29:
         4.10587   -0.04118    0.00139
         0.22854    3.25651   -0.00182
        -0.04945   -0.10150    4.50358
  Z* charge neutrality: 1.458e-4 e pre-enforcement
```

Its mean ε∞ is 3.6191, and its Born charges differ from the first run's by at most 0.002 e. Our DFT code warns that this run's mesh is coarse for a field.

The mean of ε∞ is 3.63 ± 0.02. Worked out again, it changes by 0.012 with the field's response from the other k-mesh.

The mean static permittivity is 11.49 ± 0.07. Worked out again, it changes by 0.066 with every frequency raised by 0.34%, as the tests moved the first frozen mode, with its noise added in quadrature; by 0.011 with the field's response from the other k-mesh. In quadrature those give 0.067.

The error bars are numerical, and rounded up. They leave out the functional's own error, which is usually the larger, and all effects of temperature.

```
Our DFT code, HSE06 with spin, ε∞ and the Born charges: 30 atoms (C2 at rest), 3×2×2 k-points, 500 eV, 82 s on one NVIDIA H100 GPU
Our DFT code, HSE06 with spin, ε∞ and the Born charges on the finer mesh: 30 atoms (C2 at rest), 4×3×3 k-points, 500 eV, 3.5 min on one NVIDIA H100 GPU
```

## Limits

The static value is harmonic, at 0 K and fixed cell shape, and leaves out any conduction by ions or electrons.
